# Work function: CaNi5Sn3, polymorph S1

The slabs' levels are VASP's, in r²SCAN+rVV10.

CaNi5Sn3 is treated as an alloy, with no charges.

## Set-up

The slabs are cut from polymorph S1, as DFT relaxed it. The slabs are those of the surface energies, with the same indices.

As it is calculated here, without spin or U, the crystal is a metal, so it has a work function and no band edges. That is the energy from the Fermi level to the vacuum just outside a face.

## The (100) face

The slab has 36 atoms in 2 repeats of the crystal, and as cut is 15.5 Å thick. No thicker one was run in DFT.

This is VASP's electrostatic energy of an electron, averaged over planes, on the slab's own zero. Each pair is a height above the slab's middle in Å and the energy in eV.

```
−14.77 5.928; −14.27 5.928; −13.77 5.927; −13.27 5.927; −12.77 5.927; −12.27 5.926; −11.77 5.926; −11.27 5.924; −10.77 5.919; −10.27 5.900; −9.77 5.833; −9.27 5.596; −8.77 4.803; −8.27 2.554; −7.77 0.225; −7.27 −0.528; −6.77 −4.385; −6.27 −9.120; −5.77 −6.304; −5.27 −4.424; −4.77 −3.175; −4.27 −6.834; −3.77 −9.488; −3.27 −4.951; −2.77 −4.850; −2.27 −5.579; −1.77 −5.655; −1.27 −7.293; −0.77 −4.068; −0.27 −4.396; 0.23 −4.494; 0.73 −3.918; 1.23 −7.205; 1.73 −5.825; 2.23 −5.505; 2.73 −4.995; 3.23 −4.709; 3.73 −9.338; 4.23 −7.198; 4.73 −3.204; 5.23 −4.329; 5.73 −6.100; 6.23 −9.132; 6.73 −4.813; 7.23 −0.596; 7.73 0.140; 8.23 2.373; 8.73 4.711; 9.23 5.569; 9.73 5.825; 10.23 5.898; 10.73 5.918; 11.23 5.924; 11.73 5.926; 12.23 5.926; 12.73 5.927; 13.23 5.927; 13.73 5.927; 14.23 5.927; 14.73 5.928
```

The vacuum level, read 1.5 Å from the cell's edge, is 5.927 eV. It changes by 0.000 eV over the next 0.7 Å inward.

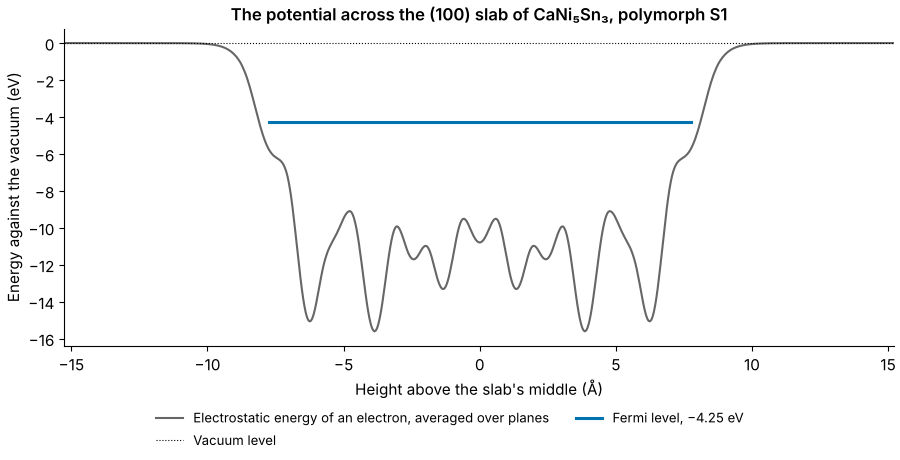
The potential across the (100) slab in r²SCAN+rVV10, with its Fermi level.

At each point of the relaxation the driver returned the mean vacuum level and the Fermi level, in eV.

| Point | Vacuum | Fermi level | Difference |
| --- | --- | --- | --- |
| 1 | 5.918 | 1.687 | 4.231 |
| 2 | 5.927 | 1.674 | 4.253 |

```
 E-fermi :   1.6739     XC(G=0):  -7.1569     alpha+bet : -7.3465
```

The slab's Fermi level is 1.674 eV, so its work function is 4.25 eV.

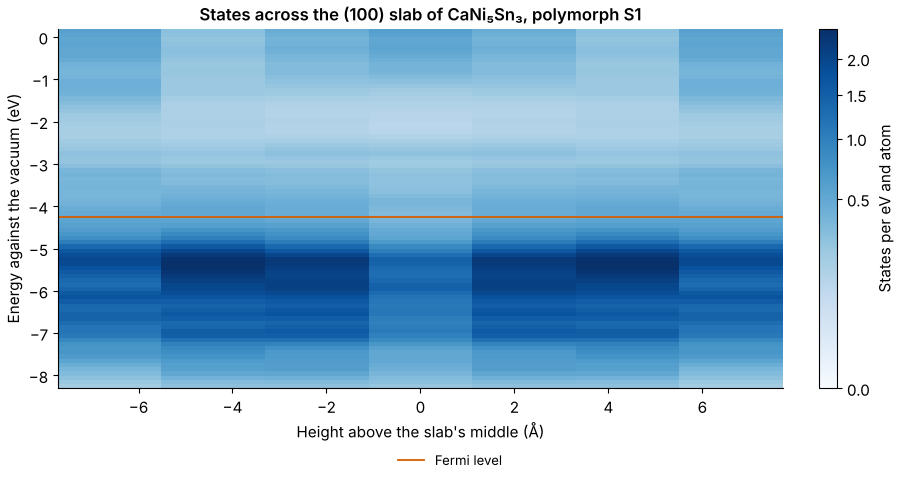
The density of states in slices across the (100) slab in r²SCAN+rVV10, counting only what lies within the atoms' spheres, with each atom shared between its two nearest slices. It comes from a 12×6×1 mesh with each level broadened by a Gaussian of 0.1 eV, so edges are blurred and a wide band can show false dips. The colour scale is stretched at its low end, so that faint states show.

## The (001) face

The slab has 72 atoms in 4 repeats of the crystal, and as cut is 14.7 Å thick. No thicker one was run in DFT.

This is VASP's electrostatic energy of an electron, averaged over planes, on the slab's own zero. Each pair is a height above the slab's middle in Å and the energy in eV.

```
−14.36 6.163; −13.86 6.163; −13.36 6.164; −12.86 6.165; −12.36 6.166; −11.86 6.167; −11.36 6.165; −10.86 6.158; −10.36 6.132; −9.86 6.042; −9.36 5.742; −8.86 4.770; −8.36 1.731; −7.86 −5.201; −7.36 −10.897; −6.86 −4.852; −6.36 1.018; −5.86 −3.673; −5.36 −11.427; −4.86 −6.928; −4.36 0.755; −3.86 −1.374; −3.36 −10.235; −2.86 −9.073; −2.36 −0.406; −1.86 −0.186; −1.36 −8.985; −0.86 −10.722; −0.36 −1.793; 0.14 0.608; 0.64 −6.936; 1.14 −11.370; 1.64 −3.394; 2.14 1.036; 2.64 −5.130; 3.14 −11.855; 3.64 −5.494; 4.14 1.030; 4.64 −2.759; 5.14 −11.019; 5.64 −7.721; 6.14 0.509; 6.64 −1.125; 7.14 −9.909; 7.64 −8.822; 8.14 0.318; 8.64 5.113; 9.14 6.554; 9.64 6.964; 10.14 7.076; 10.64 7.106; 11.14 7.112; 11.64 7.113; 12.14 7.111; 12.64 7.110; 13.14 7.108; 13.64 7.107; 14.14 7.107
```

The vacuum level, read 1.5 Å from the cell's edge, is 6.164 eV below the slab and 7.108 above it. It changes by 0.002 eV over the next 0.7 Å inward.

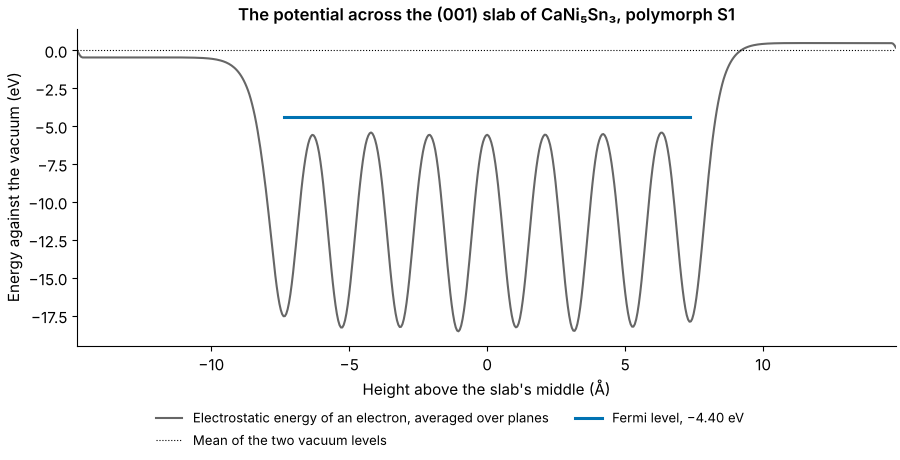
The potential across the (001) slab in r²SCAN+rVV10, with its Fermi level. The step at the cell's edge is the dipole correction.

At each point of the relaxation the driver returned the mean vacuum level and the Fermi level, in eV.

| Point | Vacuum | Fermi level | Difference |
| --- | --- | --- | --- |
| 1 | 6.605 | 2.247 | 4.358 |
| 2 | 6.636 | 2.236 | 4.400 |

```
 E-fermi :   2.2364     XC(G=0):  -7.9230     alpha+bet : -8.1748
```

The slab's Fermi level is 2.236 eV, so its work function is 3.93 and 4.87 eV below and above.

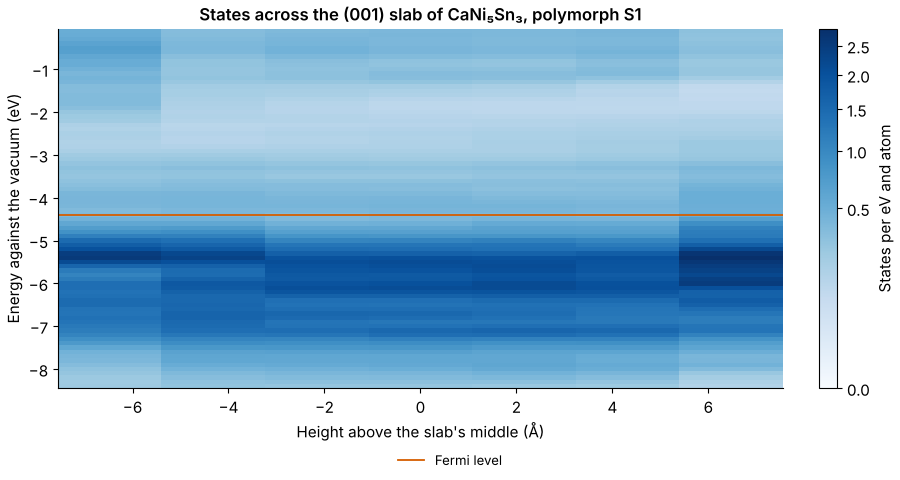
The density of states in slices across the (001) slab in r²SCAN+rVV10, counting only what lies within the atoms' spheres, with each atom shared between its two nearest slices. It comes from a 5×5×1 mesh with each level broadened by a Gaussian of 0.1 eV, so edges are blurred and a wide band can show false dips. The colour scale is stretched at its low end, so that faint states show.

## The (111) face

The slab has 72 atoms in 4 repeats of the crystal, and as cut is 12.3 Å thick. No thicker one was run in DFT.

This is VASP's electrostatic energy of an electron, averaged over planes, on the slab's own zero. Each pair is a height above the slab's middle in Å and the energy in eV.

```
−13.14 5.026; −12.64 5.026; −12.14 5.026; −11.64 5.027; −11.14 5.027; −10.64 5.028; −10.14 5.028; −9.64 5.027; −9.14 5.022; −8.64 5.002; −8.14 4.935; −7.64 4.707; −7.14 3.965; −6.64 2.030; −6.14 −1.566; −5.64 −7.355; −5.14 −8.353; −4.64 −6.168; −4.14 −5.646; −3.64 −3.815; −3.14 −4.877; −2.64 −9.676; −2.14 −7.833; −1.64 −4.725; −1.14 −5.777; −0.64 −4.788; −0.14 −4.721; 0.36 −9.153; 0.86 −8.607; 1.36 −4.961; 1.86 −5.865; 2.36 −5.227; 2.86 −4.081; 3.36 −7.362; 3.86 −9.049; 4.36 −6.077; 4.86 −5.437; 5.36 −3.759; 5.86 −0.483; 6.36 2.604; 6.86 4.528; 7.36 5.146; 7.86 5.322; 8.36 5.369; 8.86 5.381; 9.36 5.384; 9.86 5.384; 10.36 5.383; 10.86 5.382; 11.36 5.381; 11.86 5.380; 12.36 5.380; 12.86 5.379; 13.36 5.379
```

The vacuum level, read 1.5 Å from the cell's edge, is 5.026 eV below the slab and 5.380 above it. It changes by 0.001 eV over the next 0.7 Å inward.

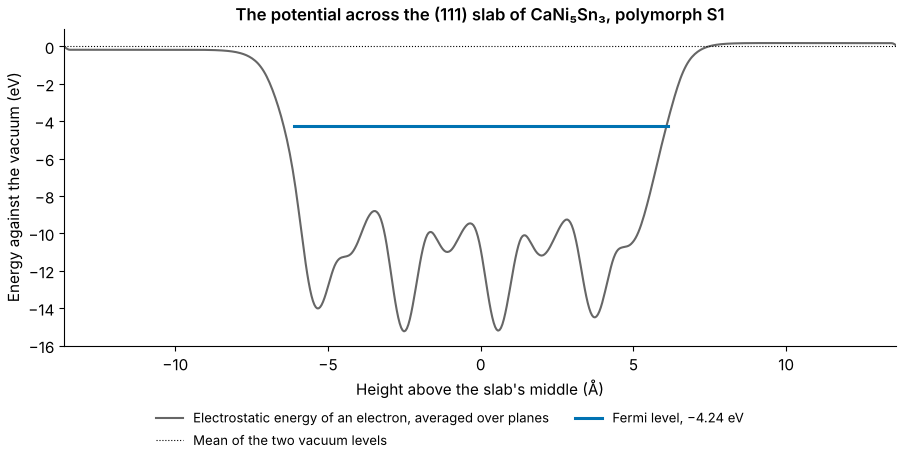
The potential across the (111) slab in r²SCAN+rVV10, with its Fermi level. The step at the cell's edge is the dipole correction.

At each point of the relaxation the driver returned the mean vacuum level and the Fermi level, in eV.

| Point | Vacuum | Fermi level | Difference |
| --- | --- | --- | --- |
| 1 | 5.189 | 0.968 | 4.221 |
| 2 | 5.203 | 0.962 | 4.241 |

```
 E-fermi :   0.9619     XC(G=0):  -6.4798     alpha+bet : -6.4913
```

The slab's Fermi level is 0.962 eV, so its work function is 4.06 and 4.42 eV below and above.

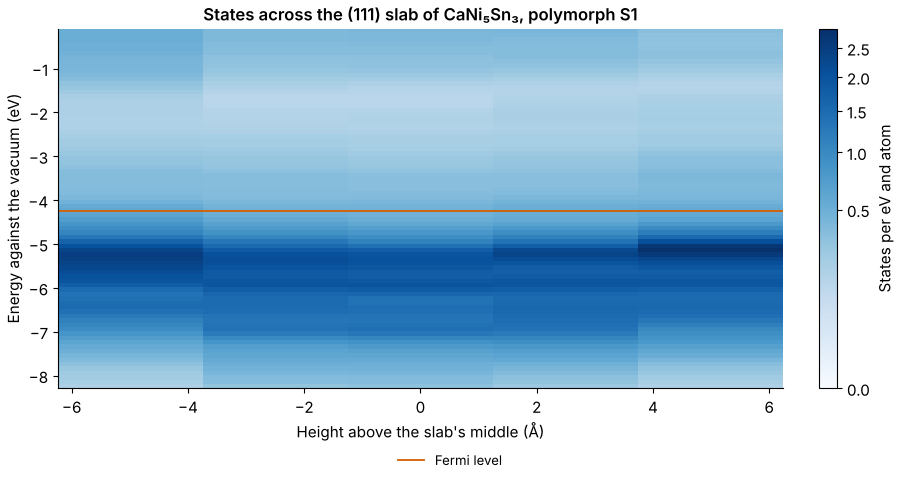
The density of states in slices across the (111) slab in r²SCAN+rVV10, counting only what lies within the atoms' spheres, with each atom shared between its two nearest slices. It comes from a 4×4×1 mesh with each level broadened by a Gaussian of 0.1 eV, so edges are blurred and a wide band can show false dips. The colour scale is stretched at its low end, so that faint states show.

## Result and limits

In r²SCAN+rVV10 the work function is 4.25 eV on (100), 3.93 and 4.87 eV on the two sides of (001) and 4.06 and 4.42 eV on the two sides of (111). The faces are clean and in vacuum. Water, adsorbates or another termination add dipoles, which would move these levels. Spin–orbit coupling is left out.
